# Raman spectrum: Al5N3P2O12, polymorph S1

The nominal charges in Al5N3P2O12 are Al +3, N +5, P -3 and O -2.

## The Raman tensors

A vibration scatters light if it changes the polarisability. The modes are from r²SCAN+rVV10. Third-order perturbation theory in r²SCAN, in our DFT code, gives how a shift of each atom changes the cell's polarisability. It also gives an estimate of its own error.

It returned these slopes of the polarisability in Å², for a shift of each atom along each axis, and 0.0525 Å² as its estimate of any one's error. They were then made to sum to zero over the atoms, and averaged over the symmetry.

| Atom | Shift | xx | yy | zz | yz | xz | xy |
| --- | --- | --- | --- | --- | --- | --- | --- |
| N1 | x | 2.0259 | 2.9294 | 2.2503 | -0.8795 | 0.1225 | 1.1158 |
| N1 | y | 4.1682 | 7.6448 | 7.0158 | -3.6591 | -0.0577 | 2.0273 |
| N1 | z | -5.4777 | -9.6617 | -10.8967 | 3.9899 | -0.5194 | -2.7199 |
| N2 | x | -6.9227 | -3.0108 | -2.4882 | 0.7973 | 0.2052 | -0.1462 |
| N2 | y | -1.9936 | -2.6592 | -1.3926 | 0.1687 | 0.3661 | -0.7120 |
| N2 | z | -1.3109 | -0.8290 | -1.1557 | -0.4777 | -0.7868 | 0.3077 |
| N3 | x | 2.0259 | 1.1521 | 1.2184 | -0.0751 | 0.4767 | -1.4806 |
| N3 | y | -4.0183 | -7.2542 | -3.2963 | 0.5778 | -0.3745 | -0.1692 |
| N3 | z | 0.1531 | 0.1206 | -0.3858 | -1.1158 | 0.3530 | -0.0743 |
| N4 | x | -1.7317 | -1.2143 | -1.3878 | 0.2435 | -0.2064 | 1.5519 |
| N4 | y | 4.0683 | 6.9873 | 3.3638 | -0.1484 | 0.3935 | 0.0498 |
| N4 | z | 0.1323 | 0.5053 | -0.0844 | 1.3616 | -0.5583 | 0.0622 |
| N5 | x | 6.8040 | 2.5065 | 2.7830 | -0.4542 | -0.1551 | 0.0807 |
| N5 | y | 1.7938 | 3.0428 | 1.3030 | -0.2333 | -0.1483 | 0.4806 |
| N5 | z | 1.2237 | 0.6742 | 1.1231 | 0.3167 | 1.0467 | 0.0207 |
| N6 | x | -2.2947 | -2.4622 | -1.6185 | 0.8235 | 0.4531 | -0.9974 |
| N6 | y | -3.8880 | -8.2156 | -6.3292 | 3.7230 | 0.1339 | -1.9755 |
| N6 | z | 5.7019 | 9.2455 | 10.5828 | -3.7135 | 0.7198 | 2.2132 |
| O1 | x | 1.5777 | 0.5608 | 0.5085 | 0.0470 | 0.0708 | -0.1888 |
| O1 | y | -1.5287 | -1.7195 | -0.9457 | 0.2478 | -0.1802 | 0.3899 |
| O1 | z | 0.7519 | 0.6500 | 0.8281 | -0.5239 | 0.4478 | -0.1026 |
| O2 | x | 0.4895 | 0.7325 | -0.3340 | 0.0871 | 0.4507 | -0.1564 |
| O2 | y | -0.1109 | 0.6178 | -0.5955 | -0.5602 | 0.4323 | 0.5349 |
| O2 | z | 0.3404 | -0.4477 | 0.9899 | -0.0981 | -0.7550 | 0.1267 |
| O3 | x | 0.1159 | 0.5076 | 0.5985 | -0.5125 | 0.5382 | -0.3847 |
| O3 | y | -0.2481 | -0.6048 | -0.7350 | 0.7504 | -0.3855 | 0.7249 |
| O3 | z | 1.5049 | 1.5439 | 3.3092 | -0.6327 | 0.8363 | -0.8788 |
| O4 | x | -0.0431 | -0.3356 | -0.1993 | 0.0384 | -0.3856 | -0.2449 |
| O4 | y | -0.6938 | -1.6568 | -1.0346 | -0.9229 | 0.1142 | 0.0767 |
| O4 | z | -1.3053 | -1.2244 | -2.5498 | -1.0908 | 0.1034 | 0.1678 |
| O5 | x | -0.9419 | -0.3499 | -0.9187 | 0.3366 | 0.5478 | 0.3146 |
| O5 | y | 0.9227 | 0.8069 | 1.5984 | 0.3736 | 0.0257 | -0.0590 |
| O5 | z | 0.8159 | 0.3384 | 2.3597 | 0.6807 | -0.3716 | 0.1770 |
| O6 | x | -0.6793 | -0.6667 | 0.0210 | 0.0118 | -0.1835 | -0.6706 |
| O6 | y | -1.6979 | -3.8231 | -1.7512 | -0.1051 | -0.2792 | -0.8219 |
| O6 | z | -0.0826 | -0.2925 | -0.2313 | -0.6114 | 0.0914 | 0.0167 |
| O7 | x | -2.0592 | 0.4291 | 0.3645 | 0.1233 | -0.6367 | -0.4630 |
| O7 | y | -0.5936 | -0.2616 | -0.4873 | 0.0064 | -0.1533 | -0.3876 |
| O7 | z | -1.0898 | -0.9355 | -2.1976 | -0.9289 | -0.2572 | -0.0500 |
| O8 | x | 0.3646 | 0.6250 | 0.4663 | -0.0270 | -0.0042 | 0.2336 |
| O8 | y | -0.0239 | 2.1411 | -2.1889 | -1.0432 | -0.0259 | 0.3686 |
| O8 | z | -0.2714 | -1.7714 | -0.6988 | -1.0593 | 0.6097 | 0.0973 |
| O9 | x | -0.4962 | -0.4013 | 0.2313 | 0.1020 | -0.3182 | -0.0327 |
| O9 | y | -0.1547 | -0.5775 | -0.6178 | 0.1219 | -0.1256 | -0.2885 |
| O9 | z | -0.6604 | 0.0654 | -0.4511 | -0.7130 | 0.2348 | -0.0311 |
| O10 | x | -3.3496 | -0.9295 | -0.8037 | 0.1439 | 0.9428 | -0.5541 |
| O10 | y | -0.2479 | -0.1838 | -0.0139 | 0.2048 | 0.2315 | -0.6886 |
| O10 | z | 1.7520 | 1.1629 | 1.3317 | 0.0972 | -0.7292 | 0.1626 |
| O11 | x | -0.9096 | -0.4870 | -0.6973 | 0.1529 | -0.1737 | 0.3140 |
| O11 | y | 0.6300 | -0.0719 | 0.4892 | 0.0954 | 0.1019 | 0.1072 |
| O11 | z | 0.4036 | 0.3268 | 0.5893 | 0.1683 | 0.5608 | 0.1802 |
| O12 | x | -0.4987 | -0.1607 | -0.0735 | 0.2145 | -0.0897 | 0.5465 |
| O12 | y | 1.3461 | 3.1668 | 1.3799 | -0.9175 | 0.4226 | 0.0514 |
| O12 | z | -0.1013 | -0.5665 | -0.4540 | 0.6716 | -0.0749 | 0.2640 |
| O13 | x | 0.2929 | -0.0449 | -0.1275 | -0.1742 | 0.2609 | -0.4446 |
| O13 | y | -0.6906 | -0.2473 | -0.4828 | 0.1099 | -0.2507 | -0.1183 |
| O13 | z | -0.0974 | -0.1166 | -0.2364 | -0.0338 | -0.0630 | -0.2211 |
| O14 | x | 0.7032 | 0.5367 | 0.8021 | -0.2410 | -0.3226 | 0.4223 |
| O14 | y | 0.5920 | 0.8844 | 0.8442 | -0.5382 | -0.3295 | 0.2532 |
| O14 | z | -0.4120 | -0.2240 | -1.5349 | 0.2979 | 0.6498 | -0.3642 |
| O15 | x | -0.2756 | -0.1522 | 0.3471 | -0.2799 | -0.1817 | 0.7052 |
| O15 | y | 1.1030 | 1.1442 | 0.6844 | 0.1667 | -0.0631 | -0.0813 |
| O15 | z | 0.2853 | 0.7172 | 0.0110 | 0.2983 | 0.2520 | -0.0826 |
| O16 | x | -0.0133 | -0.2940 | -0.1053 | -0.0172 | -0.1219 | -0.1014 |
| O16 | y | 0.1359 | 0.9504 | -0.5463 | 0.0562 | 0.1241 | -0.0964 |
| O16 | z | -0.2758 | -0.2682 | -0.2712 | -0.5199 | 0.0166 | 0.2298 |
| O17 | x | 0.8573 | 0.6491 | 0.4568 | 0.1358 | 0.2405 | -0.4026 |
| O17 | y | -0.2937 | -0.3711 | 0.5000 | 0.0649 | -0.0674 | -0.0971 |
| O17 | z | -0.0278 | 0.2253 | -0.1095 | 0.3161 | 0.0777 | -0.0563 |
| O18 | x | 0.9357 | -0.3714 | -0.2473 | -0.9164 | 1.1053 | 0.1866 |
| O18 | y | 0.0812 | -0.0331 | 0.0190 | 0.6763 | -0.2682 | 0.0703 |
| O18 | z | 1.5886 | 0.3059 | 0.9475 | -1.1559 | 1.5891 | -0.3723 |
| O19 | x | 2.1997 | 0.7218 | 0.8506 | 0.0148 | 0.0971 | -0.5021 |
| O19 | y | -1.1978 | -1.2949 | -0.9679 | 0.1790 | -0.0943 | 0.4677 |
| O19 | z | 0.1507 | -0.0419 | -0.1239 | -0.2768 | 0.5019 | 0.0633 |
| O20 | x | -0.4430 | 0.2484 | 0.3751 | 0.3068 | -0.0554 | 0.2950 |
| O20 | y | 0.4041 | 0.5846 | -0.0623 | -0.4504 | 0.2186 | 0.3244 |
| O20 | z | -0.6560 | -0.5778 | -1.3234 | -0.3162 | -0.0777 | 0.1887 |
| O21 | x | -0.2927 | -0.2252 | -0.0633 | -0.2863 | -0.3064 | -0.9306 |
| O21 | y | -1.6201 | -3.4284 | -1.5320 | -0.6208 | 0.1241 | -0.6762 |
| O21 | z | -1.0005 | -1.1211 | -1.1427 | -0.6898 | 0.1839 | -0.4035 |
| O22 | x | 0.0261 | -0.1068 | 0.2807 | -0.1111 | 0.3046 | 0.6438 |
| O22 | y | 0.9981 | 1.9482 | 0.8406 | 0.5034 | 0.1177 | -0.7764 |
| O22 | z | 1.2025 | 1.3521 | 2.8654 | 0.2662 | -0.0814 | -0.0603 |
| O23 | x | 0.3533 | -0.1823 | 0.2059 | 0.3326 | 0.3117 | -0.0742 |
| O23 | y | 0.2723 | 0.2751 | 0.4450 | 0.0627 | 0.4944 | -0.2799 |
| O23 | z | 0.1650 | 0.1227 | -0.4020 | 0.4422 | 0.0269 | 0.1277 |
| O24 | x | -0.4206 | -0.5036 | -0.4250 | 0.0410 | -0.0925 | 0.6454 |
| O24 | y | 1.2834 | 4.7308 | 1.2455 | 0.3518 | -0.1476 | -0.1599 |
| O24 | z | 0.0955 | 0.4718 | 0.6036 | 0.6908 | -0.2882 | -0.1168 |
| Al1 | x | 0.0665 | -0.6432 | -0.7443 | 0.2967 | -0.0271 | -0.0705 |
| Al1 | y | 0.2481 | 0.0798 | 0.1931 | -0.1219 | 0.7665 | 0.1141 |
| Al1 | z | 0.5037 | 0.5277 | 0.1527 | 0.5928 | -0.1975 | 0.2792 |
| Al2 | x | -0.2630 | 0.4540 | -0.3796 | -0.0972 | -0.2731 | -0.1773 |
| Al2 | y | 0.0141 | 0.9459 | 0.0073 | 0.1030 | 0.1747 | 0.0693 |
| Al2 | z | 1.2905 | -0.0258 | 0.6895 | 0.8004 | -0.2394 | 0.3299 |
| Al3 | x | -0.9681 | -2.4692 | -1.5541 | 0.0649 | 0.7860 | -0.9133 |
| Al3 | y | -1.6286 | -2.5085 | -2.0267 | 0.9211 | -0.5736 | -1.3800 |
| Al3 | z | 0.6301 | 0.4531 | 1.2552 | -1.0700 | 0.0045 | -0.0506 |
| Al4 | x | 0.1540 | -0.1429 | 0.6430 | -0.0485 | 0.2585 | -0.1973 |
| Al4 | y | 0.1563 | 0.3574 | 0.1427 | -0.2673 | -0.5428 | 0.0009 |
| Al4 | z | -0.4308 | -0.8223 | 0.1327 | 0.2482 | 0.0576 | -0.0734 |
| Al5 | x | 0.3182 | 1.0281 | 1.0631 | -0.0894 | -0.3578 | 0.6976 |
| Al5 | y | -0.0445 | 0.2774 | 0.5032 | 0.6368 | -0.2234 | 0.8724 |
| Al5 | z | 0.8652 | 1.3213 | 0.4755 | -0.6274 | -0.3687 | 0.8384 |
| Al6 | x | -0.0040 | 0.1562 | -0.5248 | -0.1287 | -0.0289 | -0.2875 |
| Al6 | y | -0.5025 | 0.1157 | -0.1288 | -0.1922 | 0.0420 | -0.0009 |
| Al6 | z | 0.3578 | 0.2702 | 0.5584 | 0.2296 | -0.5432 | -0.1478 |
| Al7 | x | 0.7070 | 0.2767 | 0.6442 | 0.0266 | -0.1701 | 0.7684 |
| Al7 | y | 0.3798 | 1.6398 | 0.9209 | -0.6694 | 0.1403 | 0.4417 |
| Al7 | z | -0.4038 | -0.8891 | -0.9688 | 0.4659 | 0.0113 | -0.3880 |
| Al8 | x | 0.4335 | 0.8921 | 0.1757 | 0.3814 | -0.0577 | 0.2040 |
| Al8 | y | 0.3581 | -0.7788 | 0.6734 | -0.2821 | 0.2194 | 0.4986 |
| Al8 | z | -0.4709 | 0.7396 | 0.2808 | 0.9464 | -0.0435 | -0.3468 |
| Al9 | x | 0.5284 | 0.6808 | 0.1126 | -0.8933 | -0.7053 | -0.1550 |
| Al9 | y | -0.0951 | 0.4724 | 1.0744 | 0.1609 | -0.8368 | -0.1449 |
| Al9 | z | -0.8670 | -0.7585 | -0.1660 | 0.7659 | -0.0456 | -0.5723 |
| Al10 | x | -0.6128 | -0.8664 | -0.7114 | -0.4147 | 0.1196 | 0.2219 |
| Al10 | y | 0.7178 | 1.3218 | -0.4721 | 0.0753 | 0.0951 | -0.3415 |
| Al10 | z | -0.8320 | -0.6290 | -0.8175 | -0.0008 | -0.0047 | -0.0866 |
| P1 | x | 1.7054 | -0.5220 | -0.9528 | 0.4200 | -2.2319 | -0.1627 |
| P1 | y | 0.2909 | -3.9845 | 1.8852 | -1.0444 | 0.4101 | -0.2139 |
| P1 | z | -3.6492 | -0.3690 | -2.9140 | 1.2322 | -1.9178 | -0.0540 |
| P2 | x | -0.3176 | 0.6344 | 0.4070 | -0.1702 | 0.4233 | 0.4198 |
| P2 | y | 0.3632 | 0.4937 | -0.0007 | 0.5752 | 0.0058 | 0.5110 |
| P2 | z | 0.3664 | 1.2376 | -0.0289 | -0.5333 | 0.3668 | 0.0145 |
| P3 | x | 0.0902 | 1.2539 | 0.7123 | 0.2402 | 0.2337 | -0.4043 |
| P3 | y | 0.5547 | 1.1107 | -0.4451 | 0.5831 | 0.2069 | 0.9774 |
| P3 | z | -0.6270 | -0.9636 | -0.1959 | -0.0483 | -0.1365 | 0.9402 |
| P4 | x | 0.7625 | -0.4332 | -1.1615 | 0.4341 | -0.8636 | 0.7759 |
| P4 | y | 0.3902 | -2.0656 | 0.9239 | 0.2806 | -0.2339 | 0.0568 |
| P4 | z | -0.2312 | 0.1582 | 0.2544 | 1.3582 | -0.6825 | 0.4454 |

Summing over the atoms with a mode's eigenvector, over the roots of the masses, gives its Raman tensor, in Å²/√amu. A degenerate mode has one for each partner.

| cm⁻¹ | Symmetry | xx | yy | zz | yz | xz | xy |
| --- | --- | --- | --- | --- | --- | --- | --- |
| 56.7 | A | -0.033 | 0.161 | -0.011 | -0.036 | 0.021 | 0.049 |
| 68.1 | A | 0.017 | 0.100 | 0.027 | -0.098 | -0.033 | 0.089 |
| 81.7 | A | -0.003 | 0.176 | 0.082 | 0.002 | -0.049 | 0.000 |
| 91.6 | A | 0.058 | 0.140 | 0.117 | -0.055 | -0.013 | 0.102 |
| 102.5 | A | 0.124 | -0.028 | -0.047 | 0.028 | 0.002 | -0.134 |
| 104.7 | A | -0.019 | -0.042 | 0.043 | 0.046 | 0.007 | -0.058 |
| 111.0 | A | 0.011 | 0.183 | 0.037 | -0.075 | 0.014 | 0.052 |
| 113.3 | A | 0.115 | -0.087 | 0.161 | 0.044 | -0.076 | -0.136 |
| 115.4 | A | 0.110 | -0.042 | 0.002 | -0.019 | -0.193 | -0.037 |
| 118.5 | A | -0.060 | 0.134 | 0.089 | -0.105 | 0.089 | -0.025 |
| 127.1 | A | 0.170 | -0.260 | -0.034 | -0.009 | -0.057 | -0.207 |
| 130.4 | A | -0.127 | -0.096 | -0.200 | 0.091 | -0.002 | -0.080 |
| 134.3 | A | -0.177 | 0.191 | 0.032 | 0.046 | 0.152 | 0.199 |
| 139.5 | A | 0.082 | 0.143 | 0.042 | -0.144 | 0.033 | -0.008 |
| 143.7 | A | -0.032 | 0.110 | -0.290 | -0.203 | -0.257 | 0.221 |
| 148.6 | A | 0.037 | 0.009 | 0.085 | -0.072 | -0.042 | 0.170 |
| 151.8 | A | -0.193 | -0.116 | -0.110 | -0.028 | 0.035 | -0.073 |
| 158.5 | A | -0.051 | -0.362 | 0.035 | 0.095 | 0.017 | -0.164 |
| 160.6 | A | -0.248 | -0.011 | 0.016 | 0.099 | 0.014 | 0.062 |
| 166.8 | A | -0.153 | 0.241 | 0.053 | 0.000 | -0.079 | 0.078 |
| 174.1 | A | 0.202 | -0.209 | -0.033 | -0.088 | 0.115 | -0.178 |
| 176.6 | A | 0.218 | -0.031 | 0.036 | -0.043 | -0.128 | 0.104 |
| 182.2 | A | -0.099 | -0.021 | 0.032 | 0.349 | 0.054 | 0.181 |
| 184.1 | A | -0.219 | 0.067 | -0.041 | 0.095 | -0.121 | 0.053 |
| 187.2 | A | -0.281 | 0.325 | -0.170 | 0.039 | -0.128 | 0.035 |
| 192.0 | A | 0.052 | 0.042 | -0.085 | 0.043 | 0.019 | 0.079 |
| 197.5 | A | 0.128 | -0.047 | 0.229 | -0.137 | 0.121 | -0.080 |
| 199.8 | A | 0.061 | -0.008 | -0.052 | 0.180 | -0.152 | -0.056 |
| 206.1 | A | -0.017 | -0.193 | -0.067 | 0.018 | 0.018 | -0.140 |
| 210.7 | A | -0.133 | -0.094 | -0.153 | -0.036 | -0.052 | 0.028 |
| 215.3 | A | 0.016 | 0.139 | -0.004 | 0.129 | -0.075 | -0.036 |
| 221.3 | A | 0.183 | 0.090 | 0.297 | 0.105 | 0.040 | -0.063 |
| 222.4 | A | -0.067 | -0.142 | -0.134 | -0.081 | -0.039 | -0.140 |
| 234.7 | A | -0.003 | 0.104 | 0.068 | 0.078 | -0.118 | 0.065 |
| 242.6 | A | 0.000 | 0.038 | 0.074 | 0.007 | 0.010 | 0.069 |
| 245.6 | A | 0.134 | 0.148 | -0.037 | -0.132 | 0.032 | 0.047 |
| 248.9 | A | -0.162 | 0.029 | -0.198 | -0.052 | -0.088 | 0.089 |
| 254.5 | A | -0.108 | -0.414 | -0.270 | -0.010 | 0.055 | -0.052 |
| 255.3 | A | 0.085 | -0.048 | 0.238 | -0.076 | 0.059 | -0.015 |
| 263.3 | A | -0.364 | -0.394 | -0.292 | -0.097 | 0.024 | -0.046 |
| 266.0 | A | 0.082 | 0.176 | -0.094 | -0.095 | 0.030 | 0.018 |
| 278.7 | A | 0.127 | 0.097 | 0.031 | -0.095 | -0.082 | -0.032 |
| 283.4 | A | 0.126 | 0.085 | -0.037 | 0.114 | -0.098 | -0.009 |
| 284.2 | A | -0.081 | -0.080 | -0.220 | 0.095 | 0.003 | -0.031 |
| 285.8 | A | 0.237 | 0.222 | 0.240 | -0.089 | -0.049 | 0.072 |
| 299.1 | A | 0.055 | -0.009 | -0.057 | -0.036 | 0.069 | -0.005 |
| 305.3 | A | -0.123 | -0.123 | -0.054 | -0.196 | -0.032 | 0.015 |
| 309.2 | A | -0.236 | -0.069 | -0.291 | -0.080 | -0.026 | 0.000 |
| 314.0 | A | -0.054 | 0.077 | 0.527 | 0.022 | 0.149 | -0.127 |
| 324.0 | A | -0.183 | -0.030 | 0.010 | -0.130 | -0.007 | 0.036 |
| 335.4 | A | 0.240 | 0.178 | 0.115 | 0.040 | 0.025 | -0.001 |
| 343.8 | A | -0.027 | -0.081 | 0.009 | 0.084 | 0.060 | 0.107 |
| 349.6 | A | -0.241 | -0.322 | -0.163 | -0.033 | -0.066 | -0.025 |
| 353.7 | A | 0.047 | 0.054 | -0.041 | -0.009 | 0.083 | 0.015 |
| 356.4 | A | 0.162 | 0.273 | 0.195 | 0.040 | -0.108 | -0.006 |
| 369.3 | A | 0.174 | 0.287 | 0.137 | -0.021 | -0.014 | 0.058 |
| 378.8 | A | 0.227 | 0.274 | 0.219 | 0.020 | -0.041 | -0.088 |
| 381.0 | A | -0.010 | -0.066 | -0.003 | -0.134 | -0.039 | 0.117 |
| 391.5 | A | 0.217 | -0.010 | 0.481 | 0.108 | 0.128 | 0.094 |
| 396.9 | A | 0.011 | -0.175 | 0.269 | -0.146 | -0.018 | 0.180 |
| 400.7 | A | -0.088 | -0.273 | -0.080 | 0.125 | 0.041 | -0.053 |
| 410.9 | A | -0.589 | -0.564 | -0.423 | 0.021 | 0.030 | 0.073 |
| 420.9 | A | -0.240 | -0.145 | -0.340 | 0.155 | -0.012 | -0.080 |
| 426.6 | A | 0.075 | -0.083 | 0.068 | 0.198 | 0.159 | 0.224 |
| 436.7 | A | -0.065 | 0.142 | -0.108 | 0.083 | 0.124 | -0.041 |
| 438.4 | A | 0.205 | 0.043 | 0.053 | 0.036 | -0.074 | 0.062 |
| 448.8 | A | 0.145 | 0.465 | 0.420 | 0.034 | 0.025 | -0.035 |
| 450.9 | A | -0.101 | -0.181 | 0.116 | -0.095 | -0.093 | 0.199 |
| 466.2 | A | 0.074 | 0.174 | 0.044 | 0.052 | -0.026 | -0.080 |
| 468.1 | A | 0.082 | 0.238 | 0.114 | -0.002 | 0.039 | -0.056 |
| 472.2 | A | 0.098 | 0.060 | 0.157 | 0.095 | -0.011 | -0.005 |
| 487.2 | A | 0.259 | 0.470 | 0.127 | -0.105 | 0.089 | 0.055 |
| 489.2 | A | 0.113 | -0.228 | 0.410 | -0.011 | 0.032 | -0.076 |
| 504.1 | A | -0.216 | -0.019 | -0.012 | -0.075 | 0.119 | 0.007 |
| 506.2 | A | 0.053 | 0.494 | 0.229 | 0.123 | -0.186 | 0.189 |
| 517.9 | A | 0.193 | 0.079 | -0.033 | 0.053 | -0.016 | -0.011 |
| 520.8 | A | 0.150 | 0.362 | -0.135 | 0.144 | -0.086 | -0.015 |
| 529.2 | A | -0.074 | -0.140 | -0.216 | -0.156 | 0.168 | -0.050 |
| 538.3 | A | -0.179 | -0.421 | -0.249 | 0.108 | -0.090 | 0.020 |
| 538.5 | A | -0.060 | 0.343 | -0.145 | 0.027 | -0.032 | 0.187 |
| 554.0 | A | 0.228 | 0.386 | 0.071 | -0.077 | 0.027 | 0.029 |
| 568.9 | A | 0.211 | 0.261 | 0.250 | -0.014 | 0.138 | -0.076 |
| 569.8 | A | -0.251 | 0.247 | -0.285 | 0.037 | -0.147 | -0.083 |
| 575.6 | A | -0.104 | -0.233 | -0.098 | 0.076 | -0.037 | 0.094 |
| 581.5 | A | 0.036 | -0.299 | 0.363 | 0.076 | -0.052 | -0.080 |
| 594.9 | A | -0.010 | 0.034 | -0.223 | -0.111 | -0.028 | 0.118 |
| 602.1 | A | -0.124 | 0.005 | 0.050 | -0.055 | -0.065 | 0.095 |
| 612.2 | A | -0.078 | 0.201 | -0.130 | -0.094 | -0.029 | 0.069 |
| 631.3 | A | 0.060 | 0.270 | 0.248 | -0.023 | -0.062 | 0.059 |
| 643.2 | A | 0.034 | -0.369 | -0.167 | -0.002 | -0.132 | 0.003 |
| 656.9 | A | -0.216 | -0.069 | -0.267 | -0.086 | 0.081 | -0.028 |
| 663.2 | A | 0.194 | 0.217 | 0.289 | 0.054 | 0.075 | -0.103 |
| 669.8 | A | 0.296 | -0.122 | 0.385 | 0.045 | 0.021 | 0.122 |
| 675.8 | A | -0.023 | 0.025 | -0.019 | -0.141 | -0.055 | -0.018 |
| 679.6 | A | 0.476 | 0.341 | 0.461 | -0.046 | 0.110 | 0.043 |
| 683.4 | A | 0.248 | 0.146 | 0.184 | 0.131 | -0.020 | 0.054 |
| 692.4 | A | -0.217 | 0.299 | -0.034 | -0.026 | 0.066 | 0.108 |
| 699.4 | A | 0.234 | 0.358 | 0.377 | 0.032 | 0.208 | -0.094 |
| 706.3 | A | -0.119 | -0.074 | -0.130 | 0.243 | -0.007 | -0.237 |
| 709.0 | A | -0.050 | -0.010 | -0.076 | -0.062 | 0.103 | 0.155 |
| 722.1 | A | 0.091 | 0.430 | 0.208 | 0.198 | -0.197 | 0.149 |
| 741.2 | A | 0.051 | -0.009 | 0.046 | 0.033 | 0.051 | 0.031 |
| 753.3 | A | 0.037 | 0.212 | 0.014 | -0.007 | 0.021 | -0.061 |
| 765.0 | A | 0.216 | 0.200 | 0.312 | 0.075 | -0.037 | 0.043 |
| 771.0 | A | 0.174 | 0.108 | -0.134 | -0.173 | 0.065 | -0.021 |
| 838.4 | A | -0.069 | 0.116 | 0.028 | -0.001 | 0.099 | 0.023 |
| 857.5 | A | 0.121 | 0.235 | 0.095 | 0.062 | 0.088 | -0.070 |
| 860.6 | A | 0.070 | -0.150 | 0.185 | 0.071 | -0.053 | -0.163 |
| 877.2 | A | -0.227 | -0.271 | 0.191 | 0.159 | 0.018 | 0.051 |
| 897.5 | A | -0.052 | 0.040 | 0.210 | 0.426 | -0.181 | -0.041 |
| 921.2 | A | -0.278 | -0.075 | -0.597 | -0.067 | -0.077 | 0.026 |
| 944.5 | A | -0.036 | 0.089 | -0.153 | -0.314 | 0.203 | -0.045 |
| 963.2 | A | 0.235 | -0.112 | 0.203 | -0.341 | 0.596 | -0.028 |
| 1037.0 | A | 0.198 | -0.019 | 0.058 | 0.043 | 0.124 | -0.128 |
| 1059.4 | A | -0.732 | -0.057 | -0.004 | 0.229 | -0.152 | -0.150 |
| 1080.7 | A | -0.041 | -0.162 | -0.194 | -0.403 | 0.123 | -0.132 |
| 1082.7 | A | -0.793 | -1.343 | -1.105 | 0.043 | -0.024 | 0.000 |
| 1095.8 | A | 0.010 | -0.243 | 0.079 | -0.073 | -0.029 | -0.408 |
| 1097.5 | A | 0.049 | 0.158 | 0.589 | -0.032 | -0.100 | -0.027 |
| 1108.9 | A | -0.536 | -0.365 | -0.358 | 0.012 | -0.161 | -0.034 |
| 1121.5 | A | -0.568 | -0.609 | -0.218 | 0.059 | 0.012 | 0.137 |
| 1136.7 | A | 0.166 | -0.201 | 0.070 | 0.298 | -0.116 | -0.064 |
| 1143.5 | A | 0.604 | 0.402 | -0.103 | 0.151 | -0.315 | 0.410 |
| 1151.6 | A | -0.063 | -0.506 | 0.206 | -0.065 | -0.141 | -0.002 |
| 1181.1 | A | -0.324 | -0.016 | -0.202 | 0.156 | 0.116 | 0.060 |
| 1188.1 | A | 0.124 | -0.919 | -0.077 | -0.118 | -0.102 | -0.020 |
| 2403.7 | A | -2.737 | -3.040 | -1.736 | 0.197 | -0.140 | 0.064 |
| 2403.9 | A | 1.528 | -0.085 | 0.346 | -0.095 | -0.095 | 0.153 |
| 2429.6 | A | 2.738 | 4.778 | 4.813 | -2.033 | 0.145 | 1.257 |

## The lines of a powder

A powder sees only a tensor's mean a and its anisotropy γ, summed in squares over any partners. The activity, here for each primitive cell, is 45a² + 7γ², and the depolarisation ratio is 3γ²/(45a² + 4γ²), which is 0.75 unless the mode keeps the whole symmetry. For the strongest line, at 2430 cm⁻¹ (A), a² = 16.8901 and γ² = 21.4339 Å⁴/amu, so 45a² + 7γ² = 910.09. A line's area is the activity times (ν₀ − ν)⁴ (n + 1)/ν, where ν₀ is the laser's 18,797 cm⁻¹ and n is the mode's occupation, here 0.000 at 300 K. These modes include polar ones. Light that is sent straight back makes a wave along its own path, whose field mixes those modes and moves some of their scattering to other frequencies. So the waves were found for 300 directions, and each one's scattering was shared among the modes that it is made of, with a weight of 1/(1 + (Δ/15 cm⁻¹)⁴) for its distance Δ from each. That usually lowers a polar line's activity, and mixing can raise it. The depolarisation ratios are those of the plain tensors. For this line the activity that is seen becomes 910.89. As the share of the light that is sent straight back, this line's is 28.5 × 10⁻⁹ per cm and steradian.

| cm⁻¹ | Symmetry | a² | γ² | Activity (Å⁴/amu) | Activity seen | Depolarisation | Area (strongest = 100) | Kinetic energy and motion |
| --- | --- | --- | --- | --- | --- | --- | --- | --- |
| 56.7 | A | 0.0015 | 0.0466 | 0.395 | 0.393 | 0.55 | 13.3 | N 92%; shifts N₂ groups |
| 68.1 | A | 0.0023 | 0.0617 | 0.536 | 0.530 | 0.53 | 12.8 | N 78%, O 15%; shifts N₂ groups |
| 81.7 | A | 0.0073 | 0.0312 | 0.545 | 0.545 | 0.21 | 9.4 | N 53%, O 33% |
| 91.6 | A | 0.0110 | 0.0462 | 0.820 | 0.822 | 0.20 | 11.5 | O 64%, P 15% |
| 102.5 | A | 0.0003 | 0.0825 | 0.590 | 0.586 | 0.72 | 6.7 | N 41%, O 41% |
| 104.7 | A | 0 | 0.0222 | 0.157 | 0.162 | 0.74 | 1.8 | O 51%, N 28%, Al 15% |
| 111.0 | A | 0.0059 | 0.0515 | 0.626 | 0.597 | 0.33 | 5.9 | O 51%, N 31% |
| 113.3 | A | 0.0040 | 0.131 | 1.10 | 1.12 | 0.56 | 10.7 | N 45%, O 34% |
| 115.4 | A | 0.0005 | 0.135 | 0.968 | 0.965 | 0.72 | 8.9 | N 55%, O 33% |
| 118.5 | A | 0.0030 | 0.0892 | 0.757 | 0.759 | 0.55 | 6.7 | O 49%, Al 23%, N 16% |
| 127.1 | A | 0.0017 | 0.277 | 2.02 | 2.04 | 0.70 | 15.9 | N 70%, O 19% |
| 130.4 | A | 0.0198 | 0.0527 | 1.26 | 1.26 | 0.14 | 9.4 | O 53%, N 26% |
| 134.3 | A | 0.0002 | 0.297 | 2.09 | 2.07 | 0.74 | 14.6 | N 48%, O 36% |
| 139.5 | A | 0.0079 | 0.0737 | 0.873 | 0.903 | 0.34 | 6.0 | N 64%, O 29% |
| 143.7 | A | 0.0050 | 0.592 | 4.37 | 4.38 | 0.69 | 27.5 | N 62%, O 24% |
| 148.6 | A | 0.0019 | 0.112 | 0.868 | 0.849 | 0.63 | 5.0 | O 47%, N 19%, P 19% |
| 151.8 | A | 0.0196 | 0.0283 | 1.08 | 1.13 | 0.09 | 6.5 | N 49%, O 38% |
| 158.5 | A | 0.0158 | 0.240 | 2.39 | 2.31 | 0.43 | 12.3 | O 51%, N 27% |
| 160.6 | A | 0.0066 | 0.105 | 1.03 | 1.15 | 0.44 | 6.0 | O 52%, N 17%, Al 17% |
| 166.8 | A | 0.0022 | 0.153 | 1.17 | 1.21 | 0.65 | 5.9 | O 54%, N 21%, Al 18% |
| 174.1 | A | 0.0002 | 0.286 | 2.01 | 1.98 | 0.74 | 9.0 | N 42%, O 37% |
| 176.6 | A | 0.0055 | 0.136 | 1.20 | 1.13 | 0.52 | 5.0 | N 56%, O 24% |
| 182.2 | A | 0.0009 | 0.486 | 3.44 | 3.41 | 0.74 | 14.4 | N 65%, O 20% |
| 184.1 | A | 0.0042 | 0.142 | 1.18 | 1.22 | 0.56 | 5.0 | N 42%, O 40% |
| 187.2 | A | 0.0018 | 0.368 | 2.66 | 2.64 | 0.71 | 10.6 | N 43%, O 34% |
| 192.0 | A | 0 | 0.0429 | 0.300 | 0.338 | 0.75 | 1.3 | O 38%, N 31%, Al 25% |
| 197.5 | A | 0.0106 | 0.178 | 1.72 | 1.78 | 0.45 | 6.5 | O 47%, N 31%, Al 16% |
| 199.8 | A | 0 | 0.186 | 1.30 | 1.22 | 0.75 | 4.4 | O 48%, Al 32% |
| 206.1 | A | 0.0085 | 0.0849 | 0.978 | 0.983 | 0.35 | 3.4 | O 65%, Al 17% |
| 210.7 | A | 0.0161 | 0.0172 | 0.843 | 0.732 | 0.07 | 2.4 | O 71%, Al 20% |
| 215.3 | A | 0.0025 | 0.0890 | 0.737 | 0.772 | 0.57 | 2.5 | O 47%, N 27%, Al 20% |
| 221.3 | A | 0.0361 | 0.0821 | 2.20 | 2.00 | 0.13 | 6.1 | O 45%, N 33%, Al 16% |
| 222.4 | A | 0.0131 | 0.0886 | 1.21 | 1.46 | 0.28 | 4.4 | O 61%, Al 21% |
| 234.7 | A | 0.0031 | 0.0816 | 0.713 | 0.791 | 0.52 | 2.2 | O 63%, Al 18% |
| 242.6 | A | 0.0014 | 0.0186 | 0.193 | 0.229 | 0.41 | 0.6 | O 76% |
| 245.6 | A | 0.0066 | 0.0933 | 0.952 | 0.869 | 0.42 | 2.3 | O 62%, Al 24% |
| 248.9 | A | 0.0122 | 0.0991 | 1.24 | 1.31 | 0.31 | 3.3 | O 53%, Al 31% |
| 254.5 | A | 0.0697 | 0.0874 | 3.75 | 3.44 | 0.08 | 8.4 | O 58%, Al 26% |
| 255.3 | A | 0.0085 | 0.0898 | 1.01 | 1.30 | 0.36 | 3.2 | O 65%, Al 23% |
| 263.3 | A | 0.122 | 0.0443 | 5.82 | 5.59 | 0.02 | 13.0 | O 51%, Al 25% |
| 266.0 | A | 0.0030 | 0.0869 | 0.742 | 0.812 | 0.54 | 1.9 | O 44%, Al 38% |
| 278.7 | A | 0.0072 | 0.0576 | 0.729 | 0.730 | 0.31 | 1.6 | O 60%, Al 32% |
| 283.4 | A | 0.0034 | 0.0893 | 0.778 | 1.05 | 0.53 | 2.2 | O 53%, Al 36% |
| 284.2 | A | 0.0161 | 0.0494 | 1.07 | 1.11 | 0.16 | 2.3 | O 57%, Al 37% |
| 285.8 | A | 0.0543 | 0.0467 | 2.77 | 2.35 | 0.05 | 4.8 | O 53%, Al 35% |
| 299.1 | A | 0 | 0.0277 | 0.195 | 0.261 | 0.75 | 0.5 | O 50%, Al 31% |
| 305.3 | A | 0.0101 | 0.124 | 1.32 | 1.61 | 0.39 | 3.0 | O 61%, Al 28% |
| 309.2 | A | 0.0394 | 0.0615 | 2.20 | 1.71 | 0.09 | 3.1 | O 39%, Al 32%, N 26% |
| 314.0 | A | 0.0337 | 0.396 | 4.29 | 4.51 | 0.38 | 8.0 | N 44%, O 36%, Al 19% |
| 324.0 | A | 0.0046 | 0.0863 | 0.811 | 0.825 | 0.47 | 1.4 | O 57%, Al 36% |
| 335.4 | A | 0.0316 | 0.0185 | 1.55 | 1.74 | 0.04 | 2.8 | O 65%, Al 29% |
| 343.8 | A | 0.0011 | 0.0727 | 0.557 | 0.828 | 0.64 | 1.3 | O 64%, Al 31% |
| 349.6 | A | 0.0586 | 0.0371 | 2.90 | 2.38 | 0.04 | 3.6 | O 55%, Al 36% |
| 353.7 | A | 0.0004 | 0.0302 | 0.229 | 0.513 | 0.65 | 0.8 | O 65%, Al 30% |
| 356.4 | A | 0.0440 | 0.0497 | 2.33 | 1.99 | 0.07 | 2.9 | O 56%, Al 41% |
| 369.3 | A | 0.0399 | 0.0303 | 2.01 | 2.57 | 0.05 | 3.6 | O 50%, Al 41% |
| 378.8 | A | 0.0578 | 0.0317 | 2.82 | 2.02 | 0.03 | 2.7 | O 71%, Al 23% |
| 381.0 | A | 0.0007 | 0.103 | 0.754 | 1.32 | 0.70 | 1.8 | O 60%, Al 37% |
| 391.5 | A | 0.0526 | 0.292 | 4.41 | 3.82 | 0.25 | 4.9 | O 76%, Al 19% |
| 396.9 | A | 0.0012 | 0.311 | 2.23 | 2.19 | 0.72 | 2.8 | O 68%, Al 27% |
| 400.7 | A | 0.0216 | 0.0966 | 1.65 | 2.34 | 0.21 | 2.9 | O 50%, Al 42% |
| 410.9 | A | 0.276 | 0.0442 | 12.7 | 12.2 | 0.01 | 14.6 | O 70%, Al 26% |
| 420.9 | A | 0.0584 | 0.120 | 3.47 | 3.12 | 0.12 | 3.6 | O 58%, Al 34% |
| 426.6 | A | 0.0004 | 0.368 | 2.59 | 2.57 | 0.74 | 2.9 | O 72%, Al 22% |
| 436.7 | A | 0.0001 | 0.126 | 0.884 | 0.811 | 0.74 | 0.9 | O 67%, Al 24% |
| 438.4 | A | 0.0101 | 0.0565 | 0.848 | 1.07 | 0.25 | 1.2 | O 77%, Al 18% |
| 448.8 | A | 0.118 | 0.0992 | 5.99 | 5.20 | 0.05 | 5.5 | O 72%, Al 24% |
| 450.9 | A | 0.0031 | 0.244 | 1.84 | 2.48 | 0.66 | 2.6 | O 72%, Al 22% |
| 466.2 | A | 0.0094 | 0.0430 | 0.724 | 0.917 | 0.22 | 0.9 | O 60%, Al 32% |
| 468.1 | A | 0.0208 | 0.0344 | 1.18 | 0.889 | 0.10 | 0.9 | O 67%, Al 27% |
| 472.2 | A | 0.0110 | 0.0347 | 0.740 | 0.862 | 0.16 | 0.9 | O 58%, Al 36% |
| 487.2 | A | 0.0815 | 0.156 | 4.76 | 3.73 | 0.11 | 3.5 | O 68%, Al 25% |
| 489.2 | A | 0.0097 | 0.326 | 2.72 | 3.21 | 0.56 | 3.0 | O 66%, Al 24% |
| 504.1 | A | 0.0068 | 0.0994 | 1.00 | 1.92 | 0.42 | 1.7 | O 67%, Al 27% |
| 506.2 | A | 0.0669 | 0.404 | 5.84 | 4.08 | 0.26 | 3.7 | O 59%, Al 31% |
| 517.9 | A | 0.0064 | 0.0477 | 0.620 | 0.862 | 0.30 | 0.8 | O 66%, Al 28% |
| 520.8 | A | 0.0158 | 0.271 | 2.61 | 2.79 | 0.45 | 2.4 | O 60%, Al 21%, P 18% |
| 529.2 | A | 0.0205 | 0.181 | 2.19 | 1.75 | 0.33 | 1.5 | O 46%, Al 46% |
| 538.3 | A | 0.0801 | 0.108 | 4.36 | 3.56 | 0.08 | 3.0 | O 57%, Al 38% |
| 538.5 | A | 0.0021 | 0.314 | 2.29 | 3.02 | 0.70 | 2.5 | O 48%, Al 39% |
| 554.0 | A | 0.0521 | 0.0965 | 3.02 | 2.98 | 0.11 | 2.4 | O 53%, Al 42%; stretches Al–O |
| 568.9 | A | 0.0579 | 0.0774 | 3.15 | 2.59 | 0.08 | 2.0 | O 66%, Al 27%; stretches Al–O |
| 569.8 | A | 0.0093 | 0.356 | 2.91 | 2.58 | 0.58 | 2.0 | O 56%, Al 37% |
| 575.6 | A | 0.0211 | 0.0653 | 1.41 | 1.70 | 0.16 | 1.3 | Al 53%, O 41% |
| 581.5 | A | 0.0011 | 0.373 | 2.66 | 2.52 | 0.73 | 1.9 | O 62%, Al 30%; stretches Al–O |
| 594.9 | A | 0.0044 | 0.138 | 1.16 | 0.826 | 0.55 | 0.6 | Al 49%, O 46%; stretches Al–O |
| 602.1 | A | 0.0005 | 0.0730 | 0.535 | 0.641 | 0.69 | 0.5 | O 57%, Al 33%; stretches Al–O |
| 612.2 | A | 0 | 0.138 | 0.967 | 1.06 | 0.75 | 0.7 | O 53%, Al 42%; stretches Al–O |
| 631.3 | A | 0.0372 | 0.0637 | 2.12 | 2.17 | 0.10 | 1.5 | O 57%, Al 36%; stretches Al–O |
| 643.2 | A | 0.0280 | 0.174 | 2.48 | 2.00 | 0.27 | 1.3 | Al 45%, O 42%; stretches Al–O |
| 656.9 | A | 0.0339 | 0.0758 | 2.06 | 1.96 | 0.12 | 1.3 | O 51%, Al 36%; stretches Al–O |
| 663.2 | A | 0.0544 | 0.0649 | 2.90 | 2.79 | 0.07 | 1.8 | O 45%, Al 38%, P 17%; stretches Al–O |
| 669.8 | A | 0.0347 | 0.272 | 3.46 | 3.27 | 0.31 | 2.0 | O 52%, Al 35%; stretches Al–O |
| 675.8 | A | 0 | 0.0719 | 0.505 | 1.79 | 0.75 | 1.1 | Al 47%, O 39%; stretches Al–O |
| 679.6 | A | 0.181 | 0.0646 | 8.62 | 6.22 | 0.02 | 3.8 | O 53%, Al 36%; stretches Al–O |
| 683.4 | A | 0.0371 | 0.0696 | 2.16 | 3.08 | 0.11 | 1.9 | O 48%, Al 34%, P 18%; stretches Al–O |
| 692.4 | A | 0.0003 | 0.255 | 1.80 | 1.68 | 0.74 | 1.0 | O 49%, Al 34%, P 17%; stretches Al–O |
| 699.4 | A | 0.104 | 0.177 | 5.93 | 5.03 | 0.10 | 3.0 | Al 46%, O 42%; stretches Al–O |
| 706.3 | A | 0.0116 | 0.348 | 2.96 | 2.41 | 0.55 | 1.4 | O 61%, Al 31%; stretches Al–O |
| 709.0 | A | 0.0020 | 0.119 | 0.922 | 1.71 | 0.63 | 1.0 | O 51%, Al 35%; stretches Al–O |
| 722.1 | A | 0.0591 | 0.389 | 5.38 | 3.80 | 0.28 | 2.2 | O 58%, Al 32%; stretches Al–O |
| 741.2 | A | 0.0009 | 0.0172 | 0.158 | 0.476 | 0.48 | 0.3 | O 63%, Al 29%; stretches Al–O |
| 753.3 | A | 0.0077 | 0.0477 | 0.681 | 0.769 | 0.27 | 0.4 | O 48%, Al 34%, P 18%; stretches Al–O |
| 765.0 | A | 0.0589 | 0.0377 | 2.91 | 1.95 | 0.04 | 1.0 | O 52%, Al 32%, P 16%; stretches Al–O |
| 771.0 | A | 0.0024 | 0.184 | 1.39 | 1.39 | 0.65 | 0.7 | O 64%, Al 27%; stretches Al–O |
| 838.4 | A | 0.0006 | 0.0565 | 0.424 | 0.593 | 0.67 | 0.3 | O 77%, Al 22%; stretches Al–O |
| 857.5 | A | 0.0226 | 0.0663 | 1.48 | 1.22 | 0.15 | 0.6 | O 78%, Al 20%; stretches Al–O |
| 860.6 | A | 0.0012 | 0.190 | 1.39 | 1.43 | 0.70 | 0.6 | O 83%; stretches Al–O |
| 877.2 | A | 0.0105 | 0.280 | 2.43 | 1.88 | 0.53 | 0.8 | O 76%, Al 23%; stretches Al–O |
| 897.5 | A | 0.0044 | 0.702 | 5.11 | 4.39 | 0.70 | 1.9 | O 78%, Al 15%; stretches Al–O |
| 921.2 | A | 0.100 | 0.241 | 6.19 | 5.20 | 0.13 | 2.2 | O 71%, P 21%; stretches P–O out of phase |
| 944.5 | A | 0.0011 | 0.469 | 3.33 | 3.95 | 0.73 | 1.6 | O 81%; stretches Al–O |
| 963.2 | A | 0.0118 | 1.53 | 11.2 | 9.11 | 0.69 | 3.6 | O 78%, P 17%; stretches P–O out of phase |
| 1037.0 | A | 0.0062 | 0.137 | 1.24 | 1.22 | 0.50 | 0.4 | O 76%, Al 20%; stretches Al–O |
| 1059.4 | A | 0.0699 | 0.788 | 8.66 | 7.79 | 0.38 | 2.7 | O 77%, P 18%; stretches P–O |
| 1080.7 | A | 0.0175 | 0.604 | 5.02 | 11.5 | 0.57 | 3.9 | O 83%; stretches P–O |
| 1082.7 | A | 1.17 | 0.236 | 54.2 | 46.6 | 0.01 | 15.8 | O 83%; stretches P–O |
| 1095.8 | A | 0.0026 | 0.605 | 4.35 | 4.20 | 0.71 | 1.4 | O 69%, P 30%; stretches P–O out of phase |
| 1097.5 | A | 0.0706 | 0.280 | 5.14 | 5.52 | 0.20 | 1.8 | O 78%, P 19%; stretches P–O |
| 1108.9 | A | 0.176 | 0.112 | 8.71 | 9.50 | 0.04 | 3.1 | O 72%, P 26%; stretches P–O out of phase |
| 1121.5 | A | 0.216 | 0.205 | 11.2 | 8.83 | 0.06 | 2.9 | O 73%, P 25%; stretches P–O out of phase |
| 1136.7 | A | 0.0001 | 0.428 | 3.00 | 4.26 | 0.75 | 1.4 | O 69%, P 29%; stretches P–O out of phase |
| 1143.5 | A | 0.0904 | 1.27 | 12.9 | 6.86 | 0.42 | 2.2 | O 65%, P 34%; stretches P–O out of phase |
| 1151.6 | A | 0.0146 | 0.460 | 3.88 | 3.59 | 0.55 | 1.1 | O 70%, P 28%; stretches P–O out of phase |
| 1181.1 | A | 0.0327 | 0.196 | 2.84 | 3.39 | 0.26 | 1.0 | O 72%, P 27%; stretches P–O out of phase |
| 1188.1 | A | 0.0843 | 0.993 | 10.7 | 8.53 | 0.38 | 2.6 | O 63%, P 37%; stretches P–O out of phase |
| 2403.7 | A | 6.27 | 1.58 | 293 | 292 | 0.02 | 32.7 | N 100%; stretches N–N |
| 2403.9 | A | 0.355 | 2.22 | 31.5 | 32.4 | 0.27 | 3.6 | N 100%; stretches N–N |
| 2429.6 | A | 16.9 | 21.4 | 910 | 911 | 0.08 | 100.0 | N 100%; stretches N–N |

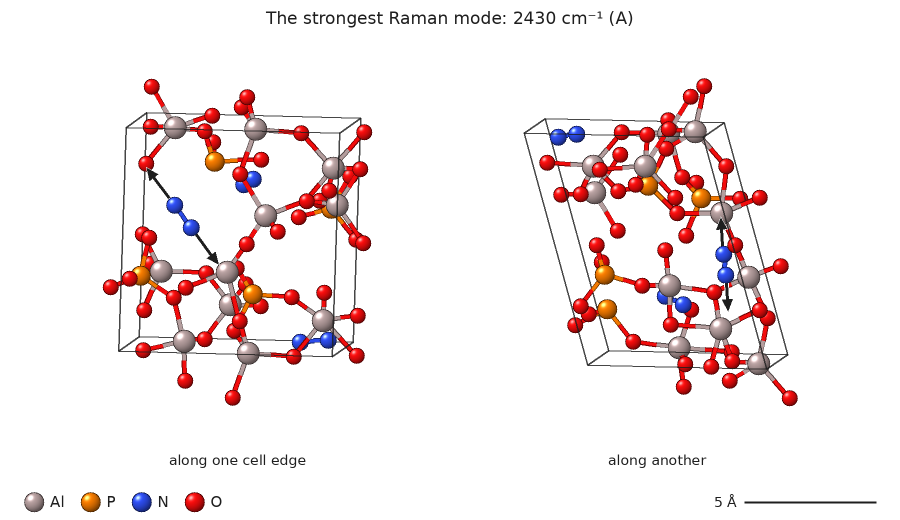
The strongest Raman mode of polymorph S1 of Al5N3P2O12, at 2430 cm⁻¹ (A). Its kinetic energy and motion: N 100%; stretches N–N. The arrows give the atoms' displacements, much enlarged and seen along two edges of the cell. Those under 15% of the largest are left out.

With each line a Lorentzian of 6 cm⁻¹, an assumed width, the spectrum's peaks are as follows, in % of the tallest.

| cm⁻¹ | Height |
| --- | --- |
| 57 | 14.6 |
| 68 | 14.7 |
| 82 | 11.9 |
| 92 | 14.2 |
| 103 | 12.1 |
| 114 | 25.5 |
| 128 | 26.8 |
| 134 | 26.4 |
| 144 | 35.5 |
| 159 | 21.5 |
| 167 | 12.6 |
| 175 | 17.7 |
| 183 | 24.9 |
| 198 | 12.9 |
| 206 | 7.5 |
| 210 | 6.6 |
| 222 | 12.0 |
| 235 | 4.1 |
| 255 | 14.4 |
| 263 | 16.1 |
| 285 | 9.5 |
| 314 | 9.8 |
| 324 | 2.9 |
| 336 | 3.8 |
| 350 | 5.2 |
| 356 | 4.7 |
| 369 | 4.6 |
| 380 | 5.1 |
| 392 | 6.8 |
| 397 | 6.1 |
| 400 | 6.1 |
| 411 | 15.7 |
| 421 | 5.9 |
| 426 | 4.8 |
| 438 | 3.1 |
| 449 | 8.0 |
| 468 | 2.5 |
| 488 | 6.3 |
| 506 | 5.4 |
| 520 | 3.5 |
| 529 | 2.6 |
| 538 | 5.9 |
| 554 | 2.9 |
| 570 | 4.5 |
| 575 | 2.6 |
| 581 | 2.6 |
| 595 | 1.0 |
| 602 | 0.8 |
| 612 | 1.0 |
| 631 | 1.7 |
| 643 | 1.7 |
| 657 | 2.0 |
| 664 | 2.7 |
| 670 | 3.2 |
| 680 | 5.4 |
| 693 | 2.1 |
| 700 | 3.7 |
| 706 | 2.7 |
| 722 | 2.4 |
| 741 | 0.5 |
| 753 | 0.6 |
| 765 | 1.3 |
| 770 | 1.0 |
| 838 | 0.4 |
| 860 | 1.0 |
| 877 | 0.9 |
| 898 | 2.0 |
| 921 | 2.3 |
| 944 | 1.8 |
| 963 | 3.7 |
| 1037 | 0.6 |
| 1060 | 3.1 |
| 1082 | 18.9 |
| 1096 | 4.1 |
| 1109 | 3.8 |
| 1122 | 3.3 |
| 1137 | 2.0 |
| 1144 | 2.7 |
| 1151 | 1.6 |
| 1182 | 1.5 |
| 1188 | 2.8 |
| 2404 | 37.4 |
| 2430 | 100.0 |

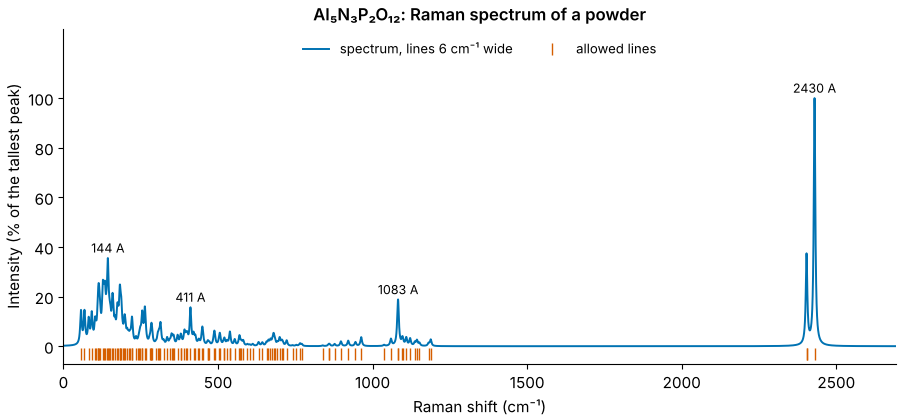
The Stokes Raman spectrum of a powder of polymorph S1 of Al5N3P2O12, for a laser at 532 nm and 300 K, with resonance left out, with an assumed width of 6 cm⁻¹. The ticks mark every real line that symmetry allows.

## Error bars

The program's estimate of 0.0525 Å² is 0% of the largest slope, 10.9 Å². An area goes as a slope's square, so the strongest lines' areas are within about 1%, and weak lines' less well.

The error bars are numerical, and rounded up. They leave out the functional's own error, which is usually the larger, and all effects of temperature.

```
Our DFT code, r²SCAN, the Raman tensors by third-order perturbation theory: 44 atoms (P1 at rest), 3×2×2 k-points, 500 eV, 8 s on one NVIDIA H100 GPU
```

## Limits

The polarisability is the static one. Widths are assumed, and overtones and longitudinal lines are left out.
